# Phonon polaritons: Na3Hg2HN6O19, polymorph F1

The nominal charges in Na3Hg2HN6O19 are Na +1, Hg +2, H +1, N +5 and O -2.

The state of this polymorph that was run is F1-1.

The modes are from r²SCAN+rVV10, and the response to a field from r²SCAN, in our DFT code.

Light and a polar vibration of the same frequency mix into a phonon polariton. Its wave vector is k = 2πν√ε(ν), where ε(ν) is ε∞ plus each mode's S/(ν₀² − ν²). The strengths S follow from the Born charges and the modes, and are printed in the log of the infrared spectrum.

With ε∞ of 2.500, 2.607 and 2.824 along x, y and z, and without damping, these give the following. A dash marks a negative permittivity, at which no wave travels. Only the diagonal is used, which is approximate in a crystal of this low symmetry.

| cm⁻¹ | ε xx | ε yy | ε zz | k/2π along x, y, z's fields (cm⁻¹) |
| --- | --- | --- | --- | --- |
| 55.4 | -8.28 | 8.73 | 7.38 | – 164 151 |
| 110.4 | 1.58 | 6.45 | -30.00 | 139 280 – |
| 165.4 | 8.43 | 1.80 | 8.91 | 480 222 494 |
| 220.4 | -14.27 | 2.76 | 0.45 | – 366 147 |
| 275.4 | 0.10 | 0.95 | 0.59 | 89 268 212 |
| 330.4 | 1.94 | 2.17 | 2.40 | 460 487 512 |
| 385.4 | 3.02 | 2.83 | 4.22 | 669 649 792 |
| 440.4 | 2.79 | 3.97 | 3.93 | 735 877 874 |
| 495.4 | 2.37 | 2.37 | 2.75 | 763 763 821 |
| 550.4 | 2.50 | 2.60 | 2.96 | 870 888 947 |
| 605.4 | 2.58 | 2.71 | 3.08 | 971 997 1062 |
| 660.4 | 2.65 | 2.80 | 3.18 | 1074 1105 1178 |
| 715.4 | 2.61 | 2.98 | 3.30 | 1155 1234 1300 |
| 770.4 | 2.79 | 2.89 | 3.36 | 1286 1311 1413 |
| 825.4 | 2.20 | 2.62 | 3.28 | 1224 1335 1496 |
| 880.4 | 2.59 | 2.88 | 3.26 | 1418 1493 1590 |
| 935.4 | 2.69 | 2.99 | 3.47 | 1535 1616 1742 |
| 990.4 | 2.76 | 3.09 | 3.74 | 1647 1742 1916 |
| 1045.4 | 2.87 | 3.35 | 8.96 | 1772 1912 3129 |
| 1100.4 | 2.81 | 3.13 | 3.16 | 1844 1948 1956 |
| 1155.4 | 2.96 | 3.44 | 3.74 | 1989 2144 2234 |
| 1210.4 | 3.13 | 3.86 | 4.32 | 2140 2377 2516 |
| 1265.4 | 3.45 | 4.97 | 5.86 | 2352 2821 3063 |
| 1320.4 | -0.20 | 16.77 | -10.30 | – 5407 – |
| 1375.4 | 5.28 | -0.83 | 0.88 | 3161 – 1290 |
| 1430.4 | 6.48 | 4.01 | 8.32 | 3642 2865 4126 |
| 1485.4 | -0.81 | -0.66 | 0.54 | – – 1093 |
| 1540.4 | 1.15 | 1.46 | 1.30 | 1651 1861 1758 |
| 1595.4 | 1.67 | 1.82 | 1.79 | 2065 2154 2136 |
| 1650.4 | 1.90 | 2.00 | 2.03 | 2277 2335 2354 |
| 1705.4 | 2.03 | 2.11 | 2.18 | 2432 2480 2520 |
| 1760.4 | 2.12 | 2.19 | 2.29 | 2562 2606 2662 |
| 1815.4 | 2.18 | 2.25 | 2.36 | 2679 2722 2790 |
| 1870.4 | 2.22 | 2.29 | 2.42 | 2788 2832 2910 |
| 1925.4 | 2.26 | 2.33 | 2.47 | 2892 2938 3024 |
| 1980.4 | 2.28 | 2.36 | 2.51 | 2993 3040 3135 |
| 2035.4 | 2.31 | 2.38 | 2.54 | 3091 3140 3242 |
| 2090.4 | 2.33 | 2.40 | 2.56 | 3188 3239 3348 |
| 2145.4 | 2.34 | 2.42 | 2.59 | 3283 3336 3451 |
| 2200.4 | 2.36 | 2.43 | 2.61 | 3377 3432 3553 |
| 2255.4 | 2.37 | 2.45 | 2.63 | 3470 3527 3654 |
| 2310.4 | 2.38 | 2.46 | 2.64 | 3563 3622 3755 |
| 2365.4 | 2.39 | 2.47 | 2.66 | 3655 3716 3854 |
| 2420.4 | 2.40 | 2.48 | 2.67 | 3746 3809 3953 |
| 2475.4 | 2.40 | 2.49 | 2.68 | 3837 3902 4052 |
| 2530.4 | 2.41 | 2.49 | 2.69 | 3928 3995 4150 |
| 2585.4 | 2.42 | 2.50 | 2.70 | 4018 4088 4248 |
| 2640.4 | 2.42 | 2.51 | 2.71 | 4109 4180 4346 |
| 2695.4 | 2.43 | 2.51 | 2.72 | 4199 4272 4444 |
| 2750.4 | 2.43 | 2.52 | 2.73 | 4289 4364 4541 |
| 2805.4 | 2.44 | 2.52 | 2.73 | 4379 4455 4639 |
| 2860.4 | 2.44 | 2.53 | 2.74 | 4469 4547 4737 |
| 2915.4 | 2.45 | 2.53 | 2.75 | 4559 4638 4835 |
| 2970.4 | 2.45 | 2.54 | 2.76 | 4650 4730 4933 |
| 3025.4 | 2.45 | 2.54 | 2.77 | 4740 4821 5032 |
| 3080.4 | 2.46 | 2.54 | 2.78 | 4831 4913 5132 |
| 3135.4 | 2.47 | 2.55 | 2.79 | 4923 5004 5234 |
| 3190.4 | 2.47 | 2.55 | 2.80 | 5016 5097 5339 |
| 3245.4 | 2.48 | 2.56 | 2.82 | 5110 5189 5448 |
| 3300.4 | 2.49 | 2.56 | 2.84 | 5209 5284 5566 |
| 3355.4 | 2.51 | 2.57 | 2.89 | 5318 5382 5707 |
| 3410.4 | 2.57 | 2.60 | 3.02 | 5462 5495 5926 |
| 3465.4 | 3.30 | 2.99 | 4.79 | 6296 5993 7586 |
| 3520.4 | 2.31 | 2.50 | 2.40 | 5349 5565 5452 |
| 3575.4 | 2.39 | 2.53 | 2.60 | 5529 5688 5760 |
| 3630.4 | 2.42 | 2.54 | 2.66 | 5643 5788 5916 |
| 3685.4 | 2.43 | 2.55 | 2.69 | 5744 5883 6040 |
| 3740.4 | 2.44 | 2.55 | 2.70 | 5840 5975 6151 |
| 3795.4 | 2.44 | 2.56 | 2.72 | 5932 6067 6256 |
| 3850.4 | 2.45 | 2.56 | 2.73 | 6024 6158 6357 |
| 3905.4 | 2.45 | 2.56 | 2.73 | 6114 6249 6457 |
| 3960.4 | 2.45 | 2.56 | 2.74 | 6204 6339 6555 |
| 4015.4 | 2.46 | 2.56 | 2.74 | 6293 6429 6652 |
| 4070.4 | 2.46 | 2.57 | 2.75 | 6382 6520 6749 |
| 4125.4 | 2.46 | 2.57 | 2.75 | 6471 6610 6845 |
| 4180.4 | 2.46 | 2.57 | 2.76 | 6559 6699 6940 |
| 4235.4 | 2.46 | 2.57 | 2.76 | 6648 6789 7035 |
| 4290.4 | 2.46 | 2.57 | 2.76 | 6736 6879 7130 |
| 4345.4 | 2.47 | 2.57 | 2.76 | 6824 6969 7225 |

Where some of the whole tensor's principal values are negative and others positive the crystal is hyperbolic, and guides light on cones. These are the ranges over which the number of negative values stays the same, leaving out those narrower than 3 cm⁻¹:

| From (cm⁻¹) | To (cm⁻¹) | Signs |
| --- | --- | --- |
| 85 | 90 | one principal value negative |
| 206 | 214 | one principal value negative |
| 219 | 226 | one principal value negative |
| 234 | 240 | two negative |
| 252 | 257 | one principal value negative |
| 267 | 272 | one principal value negative |
| 282 | 288 | one principal value negative |
| 1049 | 1053 | one principal value negative |
| 1324 | 1334 | two negative |
| 1335 | 1338 | one principal value negative |
| 1348 | 1358 | two negative |
| 1365 | 1369 | one principal value negative |
| 1372 | 1379 | one principal value negative |
| 1382 | 1385 | one principal value negative |
| 1441 | 1448 | two negative |
| 1448 | 1464 | one principal value negative |
| 1473 | 1480 | two negative |
| 1482 | 1486 | two negative |
| 1489 | 1493 | two negative |
| 1493 | 1509 | one principal value negative |
| 3474 | 3482 | one principal value negative |

A flat face binds a surface polariton near where ε rises through −1, and a small sphere resonates where it rises through −2. Taking each axis as if it were isotropic, and leaving out crossings that lie within 1 cm⁻¹ of a mode with strength along that axis:

| Axis | ε = −1 (cm⁻¹) | ε = −2 (cm⁻¹) |
| --- | --- | --- |
| x | 49, 57, 64, 90, 138, 148, 156, 173, 198, 205, 225, 236, 264, 271, 449, 1320, 1366, 1385, 1441, 1464, 1470, 1485, 1497, 3476 | 49, 57, 64, 90, 148, 156, 173, 198, 205, 224, 234, 264, 270, 1319, 1384, 1441, 1464, 1469, 1481, 1495, 3475 |
| y | 80, 85, 99, 118, 125, 131, 151, 160, 207, 239, 255, 453, 1318, 1337, 1355, 1375, 1446, 1469, 1485, 1490 | 80, 85, 99, 117, 125, 159, 207, 213, 237, 254, 452, 1318, 1335, 1351, 1373, 1445, 1468, 1483 |
| z | 82, 112, 126, 151, 157, 168, 170, 189, 234, 269, 274, 285, 391, 450, 1052, 1332, 1355, 1368, 1450, 1459, 1471, 1477, 1497, 3478 | 82, 112, 125, 129, 150, 156, 167, 189, 233, 269, 274, 284, 391, 450, 1052, 1329, 1353, 1367, 1449, 1459, 1470, 1475, 1496, 3477 |

With a break of under 0.5 cm⁻¹ taken as none, the widest band in which ε is under −1 is 1472.6–1484.6 cm⁻¹ along x, 1323.4–1336.9 cm⁻¹ along y and 1312.6–1331.6 cm⁻¹ along z. Such a band can end within 1 cm⁻¹ of a mode, and so at a crossing that the table leaves out.

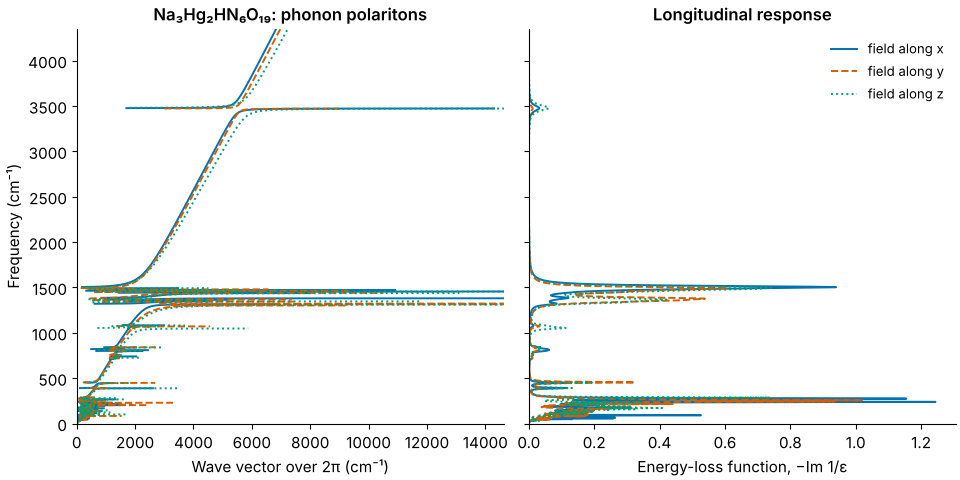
Left: the dispersion of light in polymorph F1 of Na3Hg2HN6O19, without damping, for a field along each Cartesian axis. No wave travels where a curve is missing. Right: the energy-loss function with the assumed widths, which peaks at the longitudinal frequencies.

The widest ranges over which it is hyperbolic without a break, on a grid with steps of 0.73 cm⁻¹, are 1482–1509, 1439–1466 and 1319–1338 cm⁻¹.
